# Piezoelectricity, polarisation and second harmonics: Mg5Zn8Sn5O4F28, polymorph F1

The nominal charges in Mg5Zn8Sn5O4F28 are Mg +2, Zn +2, Sn +2, O -2 and F -1.

The state of this polymorph that was run is F1-1.

## Strained cells

The point group 1 has no inversion centre, so a strain can polarise the crystal. The relaxed cell was strained in each of the six ways, in both senses, with the atoms held at their fractional places. Each cell gave its polarisation as a Berry phase, its stress and its forces, in r²SCAN+rVV10 in our DFT code, on a mesh of 4×3×3 k-points. Shears are engineering strains, and a positive stress is a tension. The phases are along the cell's three vectors, in cycles, and only their changes mean anything. For each cell our DFT code printed the axis, the mesh, and the electronic, ionic and total phases, and returned the stress in GPa, as xx, yy, zz, yz, xz and xy, and the forces in eV/Å:

```
strain xx +1%
b1 4×3×3 -0.91716303 247.42296694 246.50580391
b2 4×3×3 -0.14171253 212.28815720 212.14644467
b3 4×3×3 0.02070722 211.27137879 211.29208601
stress 1.9161 0.5942 0.7479 0.0602 -0.0221 0.0487
O1 0.02343 0.03605 0.00006
O2 -0.01710 0.05166 -0.02955
O3 0.08013 0.07129 -0.00670
O4 -0.10760 0.01583 0.00338
F1 -0.02397 0.01316 0.00345
F2 -0.03170 0.00905 -0.03238
F3 0.07996 0.02513 -0.03809
F4 -0.00481 0.01405 -0.00105
F5 0.00158 -0.01947 0.02295
F6 0.00430 -0.00780 -0.00265
F7 -0.02312 -0.00977 0.01339
F8 -0.00774 0.02394 0.00839
F9 -0.04646 -0.04068 0.01059
F10 0.00834 0.03656 -0.02707
F11 0.02923 0.01494 -0.00252
F12 0.09016 0.01356 0.02792
F13 0.03047 -0.01940 0.01349
F14 0.00838 -0.01007 0.01419
F15 -0.00584 0.01069 -0.02275
F16 -0.00664 -0.01841 -0.00776
F17 -0.04512 -0.00829 -0.00768
F18 -0.01810 0.01598 -0.00011
F19 -0.04369 -0.00983 0.01557
F20 -0.06445 -0.02980 -0.00274
F21 0.07484 0.01442 -0.00503
F22 0.08314 0.05177 0.00852
F23 -0.01596 -0.02844 0.02916
F24 0.02649 -0.00717 -0.02447
F25 0.01865 -0.00615 0.00978
F26 0.00447 -0.00346 -0.00226
F27 0.11236 -0.03506 -0.03484
F28 0.01037 -0.00033 -0.00581
Mg1 0.03025 0.04886 0.02144
Mg2 -0.04867 0.00902 0.00580
Mg3 0.03052 0.00342 -0.00411
Mg4 -0.00975 0.00649 -0.03202
Mg5 -0.02148 -0.03820 -0.00838
Zn1 -0.00982 -0.01248 0.03842
Zn2 0.03028 0.01763 -0.03765
Zn3 -0.08079 -0.01672 0.01028
Zn4 0.02735 -0.00981 0.01383
Zn5 -0.02511 0.04720 0.01475
Zn6 0.03026 0.00014 -0.02890
Zn7 -0.04367 -0.00970 0.01475
Zn8 -0.03673 -0.07352 0.02799
Sn1 -0.12029 -0.03174 0.00314
Sn2 0.14018 -0.06435 0.01825
Sn3 -0.03658 0.03933 -0.00258
Sn4 -0.18899 -0.00797 -0.00272
Sn5 0.10900 -0.07148 0.02032

strain xx -1%
b1 4×3×3 -0.93231812 247.42296694 246.49064882
b2 4×3×3 -0.14089699 212.28815720 212.14726022
b3 4×3×3 0.02127149 211.27137879 211.29265028
stress -2.0745 -0.6203 -0.7903 -0.0658 0.0262 -0.0665
O1 -0.03615 -0.04196 0.00011
O2 0.01044 -0.05633 0.03266
O3 -0.09189 -0.08241 0.01253
O4 0.12534 -0.01471 -0.00771
F1 0.02577 -0.01475 -0.00402
F2 0.03334 -0.01229 0.03294
F3 -0.09370 -0.02939 0.04163
F4 0.01076 -0.01038 -0.00136
F5 -0.00122 0.01977 -0.02275
F6 -0.00456 0.00806 0.00167
F7 0.03292 0.01126 -0.01503
F8 0.00717 -0.02458 -0.00941
F9 0.04937 0.04417 -0.01159
F10 -0.01456 -0.03919 0.02612
F11 -0.03976 -0.01730 0.00195
F12 -0.10553 -0.01508 -0.03040
F13 -0.03218 0.02093 -0.01493
F14 -0.00875 0.01172 -0.01617
F15 0.00478 -0.01202 0.02150
F16 0.01297 0.02110 0.00436
F17 0.05660 0.01081 0.01156
F18 0.01540 -0.01707 0.00102
F19 0.05617 0.01149 -0.02123
F20 0.07853 0.03570 0.00914
F21 -0.08888 -0.01543 0.00645
F22 -0.09348 -0.05972 -0.00897
F23 0.02167 0.03276 -0.03203
F24 -0.02422 0.00830 0.02532
F25 -0.02398 0.00755 -0.00727
F26 -0.00520 0.00342 0.00277
F27 -0.13061 0.03970 0.03855
F28 -0.01831 -0.00203 0.00592
Mg1 -0.02981 -0.05251 -0.02340
Mg2 0.05300 -0.00872 -0.00362
Mg3 -0.03239 -0.00293 0.00558
Mg4 0.01275 -0.00928 0.03640
Mg5 0.02184 0.04107 0.01283
Zn1 0.01109 0.01234 -0.04268
Zn2 -0.03017 -0.01674 0.04378
Zn3 0.08761 0.01858 -0.01117
Zn4 -0.02852 0.00862 -0.01193
Zn5 0.03054 -0.05549 -0.01678
Zn6 -0.03656 0.00447 0.02995
Zn7 0.04540 0.01507 -0.01596
Zn8 0.04479 0.08117 -0.03334
Sn1 0.13158 0.03342 -0.00701
Sn2 -0.14680 0.06011 -0.01482
Sn3 0.04267 -0.03657 -0.00042
Sn4 0.20455 0.01224 0.00047
Sn5 -0.10990 0.07310 -0.02124

strain yy +1%
b1 4×3×3 -0.92450505 247.42296694 246.49846190
b2 4×3×3 -0.14033856 212.28815720 212.14781865
b3 4×3×3 0.02147352 211.27137879 211.29285231
stress 0.5911 1.7822 0.6875 -0.0601 -0.0218 -0.0141
O1 0.01236 -0.04585 -0.00274
O2 -0.02916 0.00897 0.03480
O3 -0.02855 -0.05532 0.03669
O4 0.02418 0.04175 -0.02162
F1 -0.02834 -0.02585 0.02737
F2 -0.01834 -0.02478 -0.01390
F3 0.02872 0.00361 -0.00844
F4 0.00993 0.01477 -0.00226
F5 0.02455 -0.00637 -0.03139
F6 0.01977 -0.00671 -0.02341
F7 0.02121 -0.00320 0.00792
F8 -0.01827 -0.05544 0.03295
F9 -0.01866 0.09940 -0.03296
F10 0.00394 -0.02369 -0.00507
F11 -0.01838 0.00851 -0.01325
F12 -0.01251 0.02330 0.00999
F13 0.03223 0.02536 -0.00121
F14 -0.00830 0.03807 -0.00668
F15 -0.02538 -0.00579 0.04054
F16 -0.02950 0.00865 0.01155
F17 -0.00453 -0.01293 0.00190
F18 -0.00736 -0.00160 0.02117
F19 0.00384 0.00694 -0.00935
F20 -0.00320 -0.00964 -0.00430
F21 0.00465 0.00121 -0.01456
F22 0.01769 0.02768 0.00721
F23 -0.00436 0.04461 -0.00277
F24 0.05292 -0.00225 -0.08706
F25 -0.00485 -0.00987 0.00729
F26 0.00186 0.03381 0.02042
F27 -0.00136 -0.01530 -0.00841
F28 -0.01241 0.00802 0.01009
Mg1 -0.02576 -0.05061 -0.00676
Mg2 0.02881 0.02083 -0.01030
Mg3 -0.01410 -0.01961 0.01252
Mg4 -0.00607 -0.02520 0.05717
Mg5 0.00885 0.04563 0.00738
Zn1 0.00841 -0.02905 -0.03317
Zn2 -0.02541 0.03487 0.00035
Zn3 0.04464 0.00050 -0.00910
Zn4 -0.00100 -0.00997 -0.02307
Zn5 0.01919 -0.11328 -0.01153
Zn6 -0.00157 0.05664 0.02249
Zn7 -0.00496 0.07500 -0.05800
Zn8 -0.02043 0.02028 -0.01833
Sn1 -0.02907 -0.18543 0.04308
Sn2 0.07719 -0.08260 -0.01819
Sn3 -0.00734 0.25242 0.02542
Sn4 -0.08777 0.07657 0.05617
Sn5 0.05189 -0.15704 -0.01670

strain yy -1%
b1 4×3×3 -0.92473381 247.42296694 246.49823313
b2 4×3×3 -0.14235567 212.28815720 212.14580154
b3 4×3×3 0.02056276 211.27137879 211.29194155
stress -0.6236 -1.9191 -0.7298 0.0700 0.0273 0.0148
O1 -0.01563 0.05739 0.00008
O2 0.03119 -0.00001 -0.04193
O3 0.03127 0.06509 -0.03983
O4 -0.02601 -0.05176 0.02442
F1 0.03238 0.03001 -0.02621
F2 0.01972 0.02673 0.01563
F3 -0.03061 -0.00352 0.00910
F4 -0.01099 -0.01706 0.00339
F5 -0.02715 0.00305 0.03889
F6 -0.02214 0.00572 0.02785
F7 -0.02191 0.00308 -0.00834
F8 0.01956 0.06216 -0.03979
F9 0.02091 -0.11365 0.03842
F10 -0.00653 0.02977 0.00072
F11 0.01842 -0.00875 0.01188
F12 0.01195 -0.02290 -0.01234
F13 -0.03595 -0.02939 -0.00371
F14 0.00658 -0.04209 0.01028
F15 0.02699 0.00792 -0.04940
F16 0.03299 -0.01474 -0.01195
F17 0.00589 0.01207 0.00231
F18 0.00635 0.00277 -0.02415
F19 -0.00160 -0.00721 0.00771
F20 0.00487 0.01102 0.01003
F21 -0.00393 -0.00068 0.01662
F22 -0.01715 -0.02916 -0.00878
F23 0.00438 -0.05073 0.00348
F24 -0.05596 -0.00190 0.09653
F25 0.00729 0.01070 -0.00576
F26 -0.00344 -0.03380 -0.02500
F27 -0.00001 0.01651 0.01066
F28 0.01307 -0.00733 -0.01247
Mg1 0.02627 0.05389 0.00529
Mg2 -0.02900 -0.02445 0.01351
Mg3 0.01456 0.02329 -0.01174
Mg4 0.00500 0.02884 -0.05672
Mg5 -0.00894 -0.04850 -0.00304
Zn1 -0.00789 0.03076 0.03308
Zn2 0.02550 -0.03992 0.00235
Zn3 -0.05059 -0.00347 0.01019
Zn4 0.00140 0.01043 0.02631
Zn5 -0.01950 0.12111 0.00733
Zn6 0.00280 -0.06037 -0.02255
Zn7 0.00655 -0.08431 0.06029
Zn8 0.02412 -0.02487 0.01930
Sn1 0.02940 0.20198 -0.05202
Sn2 -0.07997 0.08431 0.02267
Sn3 0.00360 -0.26893 -0.02718
Sn4 0.09326 -0.08178 -0.06147
Sn5 -0.05140 0.17275 0.01602

strain zz +1%
b1 4×3×3 -0.92959993 247.42296694 246.49336701
b2 4×3×3 -0.13957178 212.28815720 212.14858542
b3 4×3×3 0.01943479 211.27137879 211.29081358
stress 0.7472 0.6914 1.5894 0.0078 0.0209 -0.0428
O1 -0.03675 0.01604 -0.05019
O2 -0.05442 0.02562 -0.00403
O3 -0.04853 0.01877 0.06067
O4 0.03005 -0.03728 -0.06152
F1 -0.00585 0.01841 0.01849
F2 -0.01577 -0.00620 0.01129
F3 -0.01936 -0.00245 -0.05127
F4 0.01047 0.00980 0.00597
F5 0.00893 -0.01616 -0.01547
F6 0.00844 0.01949 0.02648
F7 0.02729 -0.00250 0.01585
F8 -0.01441 -0.01618 -0.04547
F9 -0.00594 -0.00159 -0.00390
F10 -0.03556 0.02009 -0.04630
F11 -0.02421 0.01071 0.00760
F12 -0.00703 0.00329 0.03170
F13 0.00787 -0.01038 -0.03862
F14 0.01516 0.00690 -0.01927
F15 -0.00728 0.01209 0.01981
F16 -0.02177 0.00915 0.00556
F17 -0.01735 -0.00280 -0.00196
F18 -0.02573 0.00858 -0.00047
F19 0.03461 -0.01031 -0.03626
F20 0.00411 0.01380 0.03294
F21 0.03999 0.02187 0.06382
F22 0.01440 0.00947 0.02150
F23 0.01727 -0.02426 0.05041
F24 0.03118 0.01390 -0.03934
F25 0.02595 -0.00541 -0.05376
F26 -0.00286 0.01886 0.00756
F27 0.00055 -0.00256 -0.05007
F28 -0.02444 0.00162 -0.01574
Mg1 0.01617 0.01034 -0.00432
Mg2 -0.00034 -0.00335 -0.00723
Mg3 -0.00193 0.00312 0.01330
Mg4 0.04228 0.00166 0.01932
Mg5 -0.01576 -0.00574 -0.00170
Zn1 -0.00647 0.01289 -0.01011
Zn2 -0.00667 -0.00552 -0.01966
Zn3 -0.03275 -0.02534 -0.03112
Zn4 0.03993 -0.00579 0.07564
Zn5 0.01973 -0.06031 -0.04297
Zn6 0.00052 0.03376 0.02131
Zn7 0.02133 0.00161 0.02420
Zn8 0.05594 -0.02464 0.02256
Sn1 -0.09475 -0.04133 0.04808
Sn2 0.08928 -0.07779 0.00150
Sn3 -0.04989 0.08555 0.02678
Sn4 -0.05209 0.02346 0.00209
Sn5 0.06644 -0.04295 0.01628

strain zz -1%
b1 4×3×3 -0.91975924 247.42296694 246.50320770
b2 4×3×3 -0.14299520 212.28815720 212.14516200
b3 4×3×3 0.02252977 211.27137879 211.29390856
stress -0.7913 -0.7257 -1.7063 -0.0153 -0.0359 0.0490
O1 0.04282 -0.01770 0.05872
O2 0.05892 -0.02659 0.00596
O3 0.05263 -0.02599 -0.06143
O4 -0.03624 0.04096 0.06321
F1 0.00641 -0.01858 -0.02302
F2 0.01709 0.00871 -0.01746
F3 0.02187 0.00300 0.05456
F4 -0.01371 -0.00826 -0.00875
F5 -0.00925 0.01898 0.01207
F6 -0.00978 -0.01822 -0.03677
F7 -0.03160 0.00199 -0.01812
F8 0.01498 0.01415 0.05571
F9 0.00703 0.00158 0.00430
F10 0.03810 -0.02079 0.04997
F11 0.02800 -0.01120 -0.00786
F12 0.00763 -0.00485 -0.03412
F13 -0.00788 0.00914 0.04590
F14 -0.02020 -0.00643 0.02070
F15 0.00706 -0.01551 -0.01731
F16 0.02282 -0.00826 -0.01038
F17 0.01842 0.00457 0.00385
F18 0.02934 -0.01031 0.00452
F19 -0.03749 0.01149 0.04034
F20 -0.00669 -0.01465 -0.03209
F21 -0.03875 -0.02289 -0.07260
F22 -0.01107 -0.01185 -0.02341
F23 -0.01981 0.02767 -0.05807
F24 -0.03151 -0.01218 0.03970
F25 -0.02188 0.00547 0.06403
F26 0.00311 -0.02346 -0.00379
F27 0.00139 0.00349 0.05563
F28 0.02858 -0.00229 0.01650
Mg1 -0.01780 -0.01253 0.00624
Mg2 -0.00035 0.00352 0.00750
Mg3 0.00254 -0.00215 -0.01029
Mg4 -0.04605 0.00212 -0.01561
Mg5 0.01528 0.00763 0.00295
Zn1 0.00800 -0.01249 0.00818
Zn2 0.00730 0.00529 0.02323
Zn3 0.03493 0.02307 0.03700
Zn4 -0.04444 0.00511 -0.08411
Zn5 -0.01948 0.06150 0.04380
Zn6 -0.00142 -0.03069 -0.02338
Zn7 -0.02482 -0.00335 -0.02987
Zn8 -0.06258 0.02767 -0.03020
Sn1 0.09783 0.04297 -0.05533
Sn2 -0.09474 0.07861 0.00061
Sn3 0.05129 -0.08647 -0.03232
Sn4 0.05402 -0.02654 -0.00002
Sn5 -0.06990 0.04560 -0.01889

strain yz +2%
b1 4×3×3 -0.92723463 247.42296694 246.49573232
b2 4×3×3 -0.14317108 212.28815720 212.14498613
b3 4×3×3 0.02468336 211.27137879 211.29606215
stress 0.1117 -0.1657 -0.0119 0.9916 -0.0825 -0.0820
O1 -0.06002 0.01877 0.03242
O2 -0.07210 0.06659 0.05192
O3 -0.04037 0.10091 0.01596
O4 -0.00858 -0.05024 -0.02049
F1 -0.01362 0.01185 -0.01692
F2 0.03672 0.02524 -0.03440
F3 -0.01606 -0.04015 -0.00966
F4 -0.00948 0.02325 0.03465
F5 -0.00808 -0.10752 -0.03542
F6 -0.00637 -0.02226 -0.02112
F7 0.00781 -0.01843 -0.02433
F8 0.00520 0.03093 0.01145
F9 0.00807 -0.09668 0.04725
F10 -0.02214 -0.00875 -0.00487
F11 -0.00969 0.01737 0.03652
F12 -0.00805 0.04900 0.02294
F13 -0.00955 0.00410 0.02606
F14 0.02271 -0.01172 0.02067
F15 -0.00287 0.11504 0.02585
F16 -0.00235 0.00838 0.02744
F17 0.00270 -0.03876 -0.01857
F18 -0.00513 0.03784 -0.00015
F19 0.00968 0.01048 -0.03400
F20 0.01313 0.00145 0.02771
F21 0.02349 0.00150 0.02672
F22 -0.01644 0.01112 0.01362
F23 0.02584 -0.00758 -0.02766
F24 0.02071 -0.12965 -0.01872
F25 0.02599 0.01417 0.01584
F26 -0.00291 -0.00867 0.05129
F27 -0.00962 -0.00765 0.00168
F28 0.00559 -0.00636 -0.01901
Mg1 0.03516 0.01657 0.03362
Mg2 -0.02537 -0.02932 0.00632
Mg3 0.00922 0.01729 -0.00770
Mg4 0.00720 0.04354 -0.01283
Mg5 -0.00906 -0.00275 -0.01606
Zn1 -0.01967 -0.05040 0.05028
Zn2 0.04014 -0.00598 -0.02900
Zn3 -0.02333 -0.00774 0.00007
Zn4 0.00464 -0.03879 0.00954
Zn5 0.01462 0.06028 -0.09050
Zn6 0.00242 -0.02011 0.00884
Zn7 0.00909 -0.03682 0.01810
Zn8 0.10248 -0.06252 -0.07685
Sn1 -0.03281 0.08797 -0.08338
Sn2 0.03336 -0.04917 -0.12446
Sn3 -0.04278 0.04658 0.10892
Sn4 0.00037 0.06450 0.08517
Sn5 0.01008 -0.02668 -0.08474

strain yz -2%
b1 4×3×3 -0.92209453 247.42296694 246.50087242
b2 4×3×3 -0.13943541 212.28815720 212.14872180
b3 4×3×3 0.01723455 211.27137879 211.28861334
stress -0.1404 0.0935 -0.0579 -0.9885 0.0870 0.0926
O1 0.06057 -0.01875 -0.03209
O2 0.07612 -0.07215 -0.05840
O3 0.04555 -0.10866 -0.02272
O4 0.00516 0.04828 0.03071
F1 0.01428 -0.00701 0.01376
F2 -0.03357 -0.02265 0.03064
F3 0.01727 0.04092 0.01248
F4 0.00906 -0.02295 -0.03457
F5 0.00566 0.11308 0.04224
F6 0.00460 0.02093 0.02349
F7 -0.01026 0.01786 0.02316
F8 -0.00409 -0.02756 -0.01445
F9 -0.00692 0.09037 -0.04714
F10 0.02165 0.01446 0.00159
F11 0.01224 -0.01680 -0.03744
F12 0.01005 -0.05083 -0.02651
F13 0.00848 -0.00909 -0.02371
F14 -0.02351 0.00036 -0.01734
F15 0.00382 -0.12084 -0.03434
F16 0.00491 -0.00723 -0.03274
F17 -0.00505 0.04052 0.02383
F18 0.00455 -0.03761 -0.00571
F19 -0.00979 -0.01079 0.03126
F20 -0.01147 0.00047 -0.02598
F21 -0.02353 0.00016 -0.02941
F22 0.01769 -0.01510 -0.01547
F23 -0.02671 0.00261 0.02708
F24 -0.02468 0.13612 0.02592
F25 -0.02406 -0.01524 -0.01382
F26 0.00194 0.00502 -0.05062
F27 0.00757 0.00995 0.00175
F28 -0.00419 0.00492 0.01729
Mg1 -0.03513 -0.01914 -0.03203
Mg2 0.02397 0.03089 0.00434
Mg3 -0.00785 -0.01555 0.00203
Mg4 -0.00775 -0.04638 0.01082
Mg5 0.00846 0.00529 0.01837
Zn1 0.02018 0.04712 -0.04793
Zn2 -0.04053 0.00954 0.03125
Zn3 0.02143 0.00962 0.00279
Zn4 -0.00406 0.03633 -0.00815
Zn5 -0.01604 -0.04532 0.08529
Zn6 -0.00167 0.01651 -0.00988
Zn7 -0.00834 0.03943 -0.01605
Zn8 -0.10329 0.06108 0.08221
Sn1 0.03332 -0.08051 0.08310
Sn2 -0.03975 0.05491 0.13059
Sn3 0.04508 -0.05362 -0.11928
Sn4 0.00426 -0.07454 -0.08684
Sn5 -0.01570 0.04161 0.08664

strain xz +2%
b1 4×3×3 -0.92722864 247.42296694 246.49573830
b2 4×3×3 -0.14104722 212.28815720 212.14710998
b3 4×3×3 0.01589952 211.27137879 211.28727831
stress -0.0812 -0.0609 0.0159 -0.0874 0.9948 0.1084
O1 0.03986 -0.06391 -0.09482
O2 -0.04003 -0.08409 -0.07656
O3 0.02601 -0.04143 -0.08197
O4 0.01185 0.01999 0.06435
F1 0.00380 -0.00481 0.00987
F2 -0.01890 0.01863 -0.02384
F3 -0.08705 -0.00784 -0.06483
F4 0.01628 -0.01413 -0.00004
F5 -0.00015 0.00078 0.01794
F6 -0.00262 0.00979 0.01225
F7 0.00455 0.00996 0.02678
F8 -0.00179 -0.00746 -0.02135
F9 0.00874 0.00196 -0.01929
F10 -0.01836 0.02714 -0.05820
F11 0.01656 -0.01352 -0.02641
F12 0.07383 -0.00344 -0.02190
F13 0.00777 -0.01664 0.01210
F14 0.02862 -0.00133 0.01383
F15 0.00418 -0.01565 -0.01901
F16 -0.01721 0.00793 -0.02453
F17 -0.03231 0.00622 0.01019
F18 -0.01188 0.00131 -0.04374
F19 0.04380 -0.00332 0.03006
F20 -0.00669 0.01482 -0.00636
F21 0.02475 0.02340 0.06932
F22 0.01403 -0.03169 -0.00167
F23 0.03611 -0.00256 0.04883
F24 -0.05050 0.01980 0.05588
F25 0.00632 0.02530 0.02795
F26 -0.02113 -0.00004 -0.01735
F27 -0.04665 -0.02697 -0.01558
F28 -0.03240 -0.00506 -0.02021
Mg1 0.05044 0.02774 0.01576
Mg2 -0.00729 -0.00790 -0.00115
Mg3 0.01195 0.00261 -0.00469
Mg4 -0.03627 -0.00559 0.04874
Mg5 -0.03999 0.00342 0.00317
Zn1 0.04103 0.01719 -0.00276
Zn2 -0.05911 0.03514 -0.01279
Zn3 0.04473 -0.02703 -0.05778
Zn4 0.00228 -0.00548 0.05130
Zn5 -0.01754 -0.00611 0.00324
Zn6 -0.02669 0.02183 0.00678
Zn7 0.00500 0.00497 0.03430
Zn8 0.01944 0.09436 0.11801
Sn1 0.04554 -0.00057 -0.08429
Sn2 0.01251 0.01868 0.13586
Sn3 -0.01103 -0.06040 -0.04108
Sn4 -0.01296 -0.01443 -0.11667
Sn5 -0.00156 0.05851 0.14236

strain xz -2%
b1 4×3×3 -0.92159283 247.42296694 246.50137412
b2 4×3×3 -0.14161289 212.28815720 212.14654431
b3 4×3×3 0.02617378 211.27137879 211.29755257
stress 0.0150 0.0372 -0.0976 0.0819 -1.0064 -0.1072
O1 -0.02867 0.05418 0.09332
O2 0.05024 0.08144 0.08142
O3 -0.02852 0.02956 0.07814
O4 -0.02183 -0.01790 -0.06504
F1 -0.00554 0.00477 -0.01255
F2 0.01868 -0.02086 0.02411
F3 0.09564 0.01181 0.07372
F4 -0.02154 0.01481 -0.00496
F5 -0.00039 -0.00016 -0.01901
F6 0.00117 -0.01180 -0.01373
F7 -0.01198 -0.00980 -0.02736
F8 0.00226 0.01012 0.02108
F9 -0.00523 -0.00061 0.01738
F10 0.02766 -0.02759 0.06652
F11 -0.01161 0.01202 0.02240
F12 -0.06919 -0.00009 0.01484
F13 -0.00766 0.01625 -0.01054
F14 -0.03429 0.00355 -0.02058
F15 -0.00341 0.01447 0.01869
F16 0.01572 -0.00401 0.02251
F17 0.02803 -0.00381 -0.00498
F18 0.01792 -0.00320 0.05086
F19 -0.04894 0.00199 -0.03505
F20 0.00274 -0.01416 0.01365
F21 -0.02693 -0.02482 -0.07171
F22 -0.00810 0.02844 -0.00407
F23 -0.04302 0.00581 -0.05852
F24 0.04921 -0.01895 -0.05356
F25 -0.00761 -0.02522 -0.02252
F26 0.02045 -0.00103 0.01991
F27 0.05216 0.02870 0.02728
F28 0.03937 0.00500 0.02358
Mg1 -0.05579 -0.03430 -0.01522
Mg2 0.00761 0.00764 0.00455
Mg3 -0.01175 -0.00158 0.00581
Mg4 0.03362 0.00741 -0.04233
Mg5 0.04080 0.00222 -0.00045
Zn1 -0.04002 -0.01738 -0.00473
Zn2 0.05922 -0.03415 0.02492
Zn3 -0.03850 0.02634 0.06130
Zn4 -0.00404 0.00419 -0.05758
Zn5 0.01777 0.00513 -0.00804
Zn6 0.02687 -0.02023 -0.00538
Zn7 -0.00460 -0.00567 -0.03843
Zn8 -0.02415 -0.08268 -0.12266
Sn1 -0.04136 0.00381 0.07867
Sn2 -0.02639 -0.01534 -0.14097
Sn3 0.01388 0.05821 0.03491
Sn4 0.02187 0.00817 0.12564
Sn5 -0.01184 -0.05064 -0.14525

strain xy +2%
b1 4×3×3 -0.92200978 247.42296694 246.50095717
b2 4×3×3 -0.14154394 212.28815720 212.14661326
b3 4×3×3 0.02009204 211.27137879 211.29147083
stress 0.0942 -0.0504 -0.1047 -0.0920 0.1111 0.8225
O1 0.10507 0.02461 -0.06090
O2 0.07541 -0.07282 -0.05490
O3 0.10078 -0.04552 -0.04089
O4 -0.00082 0.04888 0.01242
F1 -0.00264 -0.04188 -0.02320
F2 0.00347 -0.01927 0.03016
F3 0.06504 0.02772 -0.01866
F4 0.00223 -0.01630 -0.01037
F5 -0.01161 0.03830 -0.00239
F6 -0.03069 0.01914 0.00700
F7 -0.03550 0.00631 0.01743
F8 0.02480 -0.01359 -0.00527
F9 -0.03401 -0.00914 0.00161
F10 -0.00005 -0.00274 -0.00750
F11 0.05660 -0.00826 -0.01813
F12 0.03763 0.00610 -0.00786
F13 -0.00777 0.05154 -0.00292
F14 -0.02126 0.00889 0.00731
F15 0.00397 -0.03094 -0.02186
F16 -0.00540 -0.06541 -0.01309
F17 -0.03938 0.01129 0.00519
F18 0.02162 -0.03617 -0.00423
F19 -0.01765 -0.00644 -0.00540
F20 -0.06217 -0.01238 0.00535
F21 -0.00805 0.02934 0.02500
F22 0.11586 0.01588 -0.02116
F23 -0.00542 0.00895 0.02167
F24 -0.03095 0.06311 0.03433
F25 0.00514 -0.00454 0.04086
F26 0.00518 0.00974 -0.01450
F27 -0.08908 0.00132 -0.02567
F28 0.01033 0.01108 0.00120
Mg1 0.07164 -0.01280 0.02046
Mg2 0.00840 0.01670 0.00233
Mg3 0.00224 0.00556 -0.00256
Mg4 0.04370 -0.01097 -0.02357
Mg5 -0.06678 -0.01443 0.00396
Zn1 -0.01667 0.02932 0.00027
Zn2 0.01149 -0.01221 0.03118
Zn3 -0.03235 0.11791 -0.01705
Zn4 0.00033 -0.00873 0.00459
Zn5 0.14785 0.02163 0.01801
Zn6 -0.04611 -0.01784 0.00355
Zn7 -0.08176 -0.03237 0.01590
Zn8 -0.14764 -0.02781 0.09591
Sn1 -0.06088 -0.06858 0.00057
Sn2 -0.05967 0.10422 0.04873
Sn3 0.09265 -0.02310 -0.04911
Sn4 -0.00860 -0.14305 -0.03993
Sn5 -0.08855 0.07979 0.03613

strain xy -2%
b1 4×3×3 -0.92713584 247.42296694 246.49583110
b2 4×3×3 -0.14093360 212.28815720 212.14722361
b3 4×3×3 0.02184394 211.27137879 211.29322273
stress -0.1353 0.0074 0.0788 0.0824 -0.1041 -0.8303
O1 -0.10912 -0.02927 0.05805
O2 -0.07336 0.06615 0.05085
O3 -0.10510 0.03834 0.04027
O4 -0.00224 -0.05423 -0.01198
F1 0.00822 0.03474 0.02305
F2 0.00103 0.01338 -0.02520
F3 -0.07068 -0.02748 0.02220
F4 -0.00181 0.01608 0.00839
F5 0.01206 -0.03924 0.00528
F6 0.02981 -0.01828 -0.00624
F7 0.03592 -0.00681 -0.01812
F8 -0.02535 0.01347 0.00334
F9 0.04467 0.01686 -0.00249
F10 -0.00591 0.00038 0.00520
F11 -0.05721 0.00844 0.01693
F12 -0.03723 -0.00857 0.00282
F13 0.00137 -0.04458 -0.00150
F14 0.01878 -0.00333 -0.00901
F15 -0.00477 0.03018 0.01869
F16 0.00951 0.06912 0.00930
F17 0.03756 -0.00783 0.00232
F18 -0.02196 0.03400 0.00300
F19 0.02205 0.00479 0.00031
F20 0.06698 0.01526 -0.00105
F21 0.00426 -0.02746 -0.02575
F22 -0.11787 -0.02017 0.02002
F23 0.00901 -0.00589 -0.02498
F24 0.02725 -0.05517 -0.02855
F25 -0.00538 0.00309 -0.03860
F26 -0.00741 -0.00563 0.01288
F27 0.08661 0.00050 0.02832
F28 -0.01062 -0.01127 -0.00244
Mg1 -0.07047 0.00757 -0.02293
Mg2 -0.00975 -0.01816 0.00185
Mg3 -0.00148 -0.00310 0.00258
Mg4 -0.04601 0.01484 0.02584
Mg5 0.06611 0.01962 0.00028
Zn1 0.01774 -0.02824 -0.00119
Zn2 -0.01446 0.01162 -0.02649
Zn3 0.02692 -0.12072 0.01686
Zn4 0.00175 0.00866 0.00111
Zn5 -0.14850 -0.01914 -0.02268
Zn6 0.05148 0.01746 -0.00135
Zn7 0.08758 0.02874 -0.01684
Zn8 0.15524 0.03070 -0.09512
Sn1 0.05985 0.06932 -0.00187
Sn2 0.05195 -0.10342 -0.04049
Sn3 -0.09320 0.02438 0.04360
Sn4 0.01834 0.13695 0.03487
Sn5 0.08780 -0.07656 -0.03338
```

A change of one cycle is a polarisation of one electron's charge times that vector over the volume. For the strain xx the phases change by 0.01516, -0.00082, -0.00056 over 2%. Multiplying by the unstrained vectors, dividing by 637.00 Å³ and by the strain, and taking 1 e/Å² as 16.022 C/m² gives 0.122, -0.013, -0.007 C/m² along x, y and z. Here and below a 3×6 matrix has the polarisation along x, y and z as rows and the strains xx, yy, zz, yz, xz and xy as columns. With the atoms held, and averaged over the symmetry, the piezoelectric tensor e in C/m² is:

```
 0.122   0.004  -0.076  -0.023  -0.023   0.020
-0.013   0.029   0.029  -0.007  -0.019  -0.008
-0.007   0.011  -0.038   0.046  -0.064  -0.011
```

Real atoms don't stay put. The strain's forces on them, Λ, shift them by Φ⁻¹Λ, where Φ is the force constants, and the Born charges turn those shifts into a polarisation. The shifts, in Å for a strain of 1, are the following for one atom of each site, along x, y and z:

| Site | xx | yy | zz | yz | xz | xy |
| --- | --- | --- | --- | --- | --- | --- |
| O1 | -0.84 -0.42 -0.20 | -1.07 0.12 -1.32 | -0.19 0.03 0.77 | -0.08 -1.52 -0.72 | -0.26 -0.34 0.40 | 0.46 -0.33 0.51 |
| O2 | -0.03 -0.04 -0.45 | 0.47 0.29 0.75 | -1.01 -0.17 -1.24 | -0.37 1.00 0.12 | 0.09 -0.21 -0.58 | 0.01 0.14 -0.26 |
| O3 | 1.85 -0.41 1.71 | 0.96 0.31 1.08 | -0.29 -0.16 1.54 | -0.61 1.25 -0.12 | 1.65 -0.49 0.47 | 0.11 0.26 -0.05 |
| O4 | -0.11 0.02 0.36 | 0.15 1.93 0.99 | -0.26 -1.23 -0.12 | -0.18 0.99 0.69 | 0.04 -0.15 0.09 | 0.85 0.32 -0.10 |
| F1 | -0.40 0.23 -0.33 | -0.43 -0.66 0.64 | -0.23 0.65 0.28 | 0.06 -0.40 -0.21 | -0.27 -0.01 0.01 | 0.21 -0.11 -0.15 |
| F2 | -1.04 -0.11 -0.46 | -0.43 -0.08 0.40 | -1.41 -0.06 0.08 | 0.19 0.95 -0.09 | -0.05 -0.02 -0.11 | 0.17 -0.09 -0.19 |
| F3 | 0.79 0.79 -0.72 | 1.24 -1.07 0.29 | 0.09 1.03 -3.09 | 0.30 -2.15 0.65 | -0.99 0.49 -1.18 | 0.73 0.30 -0.44 |
| F4 | 0.09 0.95 -0.11 | 0.08 0.70 0.19 | -0.15 0.27 -0.91 | -0.05 0.27 0.38 | -0.05 -0.47 -0.20 | 0.77 -0.34 -0.20 |
| F5 | 1.08 0.06 -0.56 | 0.64 -1.08 -0.82 | 1.93 -0.39 -2.23 | 0.14 -1.39 -0.57 | -0.77 0.24 0.03 | -0.22 0.53 -0.13 |
| F6 | 1.41 0.31 0.02 | 0.64 0.00 -0.59 | 1.34 0.15 0.84 | 0.47 0.34 0.01 | 0.37 -0.10 0.33 | -0.28 0.37 -0.07 |
| F7 | -0.01 -0.22 0.09 | -0.03 0.30 -0.77 | 0.58 -0.19 0.47 | 0.13 -0.99 -0.09 | -0.20 0.27 -0.03 | -0.78 0.35 0.08 |
| F8 | -0.79 0.18 -0.20 | -0.06 -0.75 -0.10 | -0.74 -0.06 -1.76 | -0.17 -1.08 0.20 | -0.34 -0.02 -0.03 | 0.58 -0.18 -0.17 |
| F9 | -1.96 -1.05 0.15 | -0.59 -0.22 0.40 | -1.50 -0.50 -0.02 | 0.33 0.67 0.77 | 0.64 -0.16 -1.06 | -1.20 -0.29 -0.02 |
| F10 | 0.10 0.70 0.46 | 0.32 -1.43 0.96 | -0.82 1.06 -1.33 | -0.33 -0.41 0.21 | -0.41 0.34 -0.64 | 0.18 0.14 -0.24 |
| F11 | 0.24 1.24 -0.39 | -0.35 0.20 0.08 | -0.36 1.17 -1.47 | -0.05 0.22 0.45 | -0.13 0.01 -0.48 | 1.15 0.00 -0.32 |
| F12 | 1.54 0.50 2.26 | 0.14 1.07 0.51 | 1.01 -0.11 3.48 | 0.55 1.72 -0.29 | 1.16 -0.24 0.68 | -0.15 -0.27 0.72 |
| F13 | 1.15 -0.22 0.44 | 0.70 0.52 0.07 | 1.45 -0.68 -0.22 | 0.11 -0.20 0.08 | 0.66 -0.36 0.34 | 0.18 0.20 0.09 |
| F14 | -1.16 1.04 0.66 | -0.18 -0.04 0.78 | -0.36 0.82 -1.34 | -1.25 2.03 1.21 | 2.17 -0.02 -0.81 | -0.90 0.37 -0.07 |
| F15 | -0.02 0.09 0.23 | -0.12 0.87 0.73 | 0.48 0.12 1.48 | -0.18 0.97 0.46 | 0.22 -0.16 -0.10 | 0.26 -0.44 -0.31 |
| F16 | -0.43 -0.33 0.18 | 1.09 -0.43 2.13 | -2.04 -0.18 -1.16 | 0.65 0.46 0.79 | -0.55 -0.06 -0.90 | -1.02 -0.13 -0.20 |
| F17 | -0.58 -1.16 -0.31 | -0.12 -1.72 0.57 | -0.08 -0.94 -1.38 | -0.21 -1.85 0.31 | -0.70 0.29 -0.30 | 0.37 0.08 -0.28 |
| F18 | 0.26 1.13 -0.62 | 0.08 1.25 -0.34 | -1.03 -0.57 0.89 | -0.67 1.63 -0.12 | 1.22 -0.27 0.10 | 0.31 -0.22 -0.17 |
| F19 | 0.12 -1.03 0.92 | 0.01 0.47 -0.79 | 1.69 -1.58 2.02 | 0.51 1.16 -0.79 | 1.17 -0.96 0.40 | -0.41 -0.39 0.13 |
| F20 | -1.22 -0.81 0.17 | -0.48 -2.19 -0.36 | -0.80 1.11 1.26 | 0.04 -1.72 0.14 | -0.71 1.80 -0.52 | -1.01 0.01 -0.03 |
| F21 | 0.78 1.15 1.06 | -0.23 -1.21 0.20 | 0.97 2.85 4.03 | 0.41 0.99 0.32 | 0.96 0.84 0.77 | -0.88 0.58 0.45 |
| F22 | 1.78 1.44 0.36 | 0.23 2.58 0.73 | 1.02 -0.75 2.11 | -0.20 1.70 0.29 | -0.01 -0.98 0.20 | 1.15 0.01 -0.26 |
| F23 | -0.29 -0.16 0.77 | -0.59 1.57 -0.04 | 0.80 -0.24 2.61 | 0.23 -0.38 -0.79 | 0.50 -0.02 1.06 | -0.52 0.07 0.65 |
| F24 | -1.99 0.48 -0.73 | -1.27 0.39 -2.67 | -0.19 1.29 -0.47 | 0.42 -2.46 -0.30 | -3.80 0.14 0.20 | 0.01 -0.06 -0.12 |
| F25 | 1.13 0.67 -0.24 | 0.19 2.39 0.49 | 1.69 1.05 -1.94 | 0.39 1.98 0.38 | -0.30 0.00 0.42 | 0.98 -1.16 0.66 |
| F26 | 0.23 -0.80 -0.11 | -0.25 -0.50 -0.28 | 0.96 -1.55 -1.32 | 0.25 -1.10 0.39 | -1.13 0.46 -0.37 | -0.09 0.14 -0.14 |
| F27 | 0.95 -1.02 -2.35 | 0.03 -2.47 -1.19 | 1.31 1.20 -4.00 | -0.45 -1.04 -0.69 | -0.91 -1.90 0.08 | -0.89 0.06 -0.44 |
| F28 | 0.36 -0.02 -0.03 | 0.06 -0.28 -0.49 | 0.64 -0.41 0.53 | 0.11 -0.79 -0.13 | -0.41 -0.28 0.13 | -0.43 0.31 -0.16 |
| Mg1 | 0.50 0.59 0.07 | 0.10 -1.17 1.22 | -0.05 0.30 -1.74 | 0.15 -0.41 0.46 | -0.50 0.16 -0.58 | 0.98 0.09 -0.38 |
| Mg2 | -0.23 0.36 -0.37 | -0.09 0.15 0.47 | -0.24 0.84 -0.40 | -0.06 0.10 0.31 | -0.16 0.01 -0.08 | 1.08 -0.01 -0.27 |
| Mg3 | 0.35 -0.28 0.01 | 0.02 -0.37 -0.58 | 0.48 -0.67 -0.68 | 0.10 -0.90 -0.26 | -0.19 0.16 -0.07 | -0.71 0.26 -0.04 |
| Mg4 | 0.39 0.14 0.77 | 0.02 -0.41 0.46 | 0.91 0.15 1.76 | 0.50 0.80 0.00 | 0.94 0.01 0.52 | -0.25 0.12 0.28 |
| Mg5 | 0.19 -0.05 0.18 | -0.15 1.20 -0.76 | 0.82 -0.07 1.54 | 0.23 0.14 -0.40 | 0.18 -0.12 -0.01 | -0.86 -0.16 0.26 |
| Zn1 | -0.60 0.18 -0.10 | -0.07 0.11 -1.24 | -0.90 1.20 -0.11 | -0.35 -1.80 -0.03 | -0.44 -0.08 -0.20 | -0.73 -0.08 -0.24 |
| Zn2 | 1.24 -0.05 -0.68 | 0.13 0.51 0.94 | -0.24 -0.29 -0.56 | 0.06 0.95 0.47 | -0.62 -0.04 -0.12 | 0.87 0.29 0.13 |
| Zn3 | -1.08 -0.73 -0.46 | 0.42 -0.22 0.06 | -1.35 -0.17 -1.01 | -0.30 1.06 -0.01 | 0.68 -0.21 -0.42 | -0.58 0.09 -0.24 |
| Zn4 | -0.11 -0.48 -0.29 | -0.29 -0.54 -2.14 | 0.00 -0.24 2.57 | 0.14 -0.72 -0.95 | -0.17 -0.30 1.36 | -0.02 -0.18 0.72 |
| Zn5 | -0.33 -0.76 -1.51 | -0.20 -2.85 -0.91 | 0.22 -2.82 -4.91 | -0.31 -0.37 -1.88 | -0.41 0.32 -0.21 | -0.56 0.13 -0.31 |
| Zn6 | 0.86 0.98 -0.27 | 0.04 1.83 0.16 | 0.11 0.42 2.32 | -0.14 1.48 0.69 | -0.13 -0.35 0.13 | 0.92 -0.36 0.04 |
| Zn7 | 0.23 -0.53 -0.03 | 0.34 1.45 -0.32 | 0.56 -0.54 -0.45 | 0.10 -1.56 0.27 | -0.56 -0.08 0.78 | 0.59 -0.60 0.61 |
| Zn8 | -0.46 -1.56 -0.05 | -0.16 0.04 -0.74 | 0.02 -2.12 1.30 | 0.67 -1.98 -0.94 | 1.08 2.32 1.11 | -0.41 -0.02 0.30 |
| Sn1 | -2.48 -1.08 0.35 | -0.86 -2.21 -0.72 | -2.53 0.18 2.37 | -0.70 0.69 -1.09 | 0.70 -0.13 -0.77 | -1.06 -0.40 -0.14 |
| Sn2 | 1.39 -0.40 0.38 | 0.85 -1.74 1.27 | 0.48 0.63 -0.99 | -0.16 0.27 -0.33 | 0.42 0.66 -0.11 | -0.05 0.96 -0.07 |
| Sn3 | -0.84 0.20 0.06 | 0.47 2.50 1.27 | -2.03 -0.33 -0.61 | -0.68 1.27 2.03 | 0.48 -0.16 -0.48 | 1.76 0.28 0.10 |
| Sn4 | -3.24 0.38 0.03 | -2.05 1.36 -1.05 | -0.44 0.91 1.01 | 0.30 -1.64 -0.57 | -0.84 0.70 0.37 | 0.03 -1.01 0.16 |
| Sn5 | 1.19 -0.09 -0.15 | 0.64 -0.48 0.37 | -0.34 -0.44 0.20 | -0.02 1.74 -0.70 | 0.71 -0.56 0.36 | -0.68 0.35 0.28 |

They add this to e, in C/m²:

```
-0.422  -0.148  -0.427  -0.039   0.068  -0.021
-0.145  -0.142  -0.099  -0.057   0.171  -0.004
-0.232  -0.269   0.146  -0.187   0.050   0.125
```

So the whole tensor is:

```
-0.299  -0.144  -0.504  -0.062   0.045  -0.001
-0.158  -0.113  -0.069  -0.064   0.152  -0.011
-0.239  -0.258   0.108  -0.141  -0.013   0.114
```

Its largest entry has a size of 0.50 ± 0.02 C/m². Worked out again, it changes by 0.004 with every frequency raised by 0.34%, as the tests moved the first frozen mode, with its noise added in quadrature; by 0.013 with the Born charges raised by the program's estimate of their error. In quadrature those give 0.014. With the field's response in HSE06 instead it is 0.50 C/m², which the error bar leaves out.

The same shifts lower the elastic constants by ΛᵀΦ⁻¹Λ/V, from a mean of 183.1 GPa for C₁₁, C₂₂ and C₃₃ with the atoms held to 101.2. At zero field, in GPa, they are:

```
118.8   33.2   38.9    1.2   -3.3   -0.7
 33.2  103.8   50.2  -12.4    2.4    2.9
 38.9   50.2   81.0   -4.5   -4.7   -4.0
  1.2  -12.4   -4.5   20.9    1.7    0.8
 -3.3    2.4   -4.7    1.7   27.8    3.7
 -0.7    2.9   -4.0    0.8    3.7   23.0
```

The response to a stress is d = e C⁻¹, in pC/N:

```
-0.62   2.03  -7.41  -3.33   0.54  -1.58
-0.85  -1.80   0.73  -4.39   6.07  -1.00
-2.13  -5.95   5.89  -9.19   0.42   6.89
```

Over all directions, the largest longitudinal coefficient, the charge on two faces for a force across them, is 8.2 ± 0.4 pC/N, along (-0.32, -0.24, 0.92). Worked out again, it changes by 0.17 with every frequency raised by 0.34%, as the tests moved the first frozen mode, with its noise added in quadrature; by 0.27 with the Born charges raised by the program's estimate of their error. In quadrature those give 0.32. With the field's response in HSE06 instead it is 8.2 pC/N, which the error bar leaves out. The strained cells' mesh, cutoff and step weren't tested, and aren't in these error bars. In Kelvin's form, which doubles the shear constants, the lowest eigenvalue of the elastic constants is 30.6 GPa.

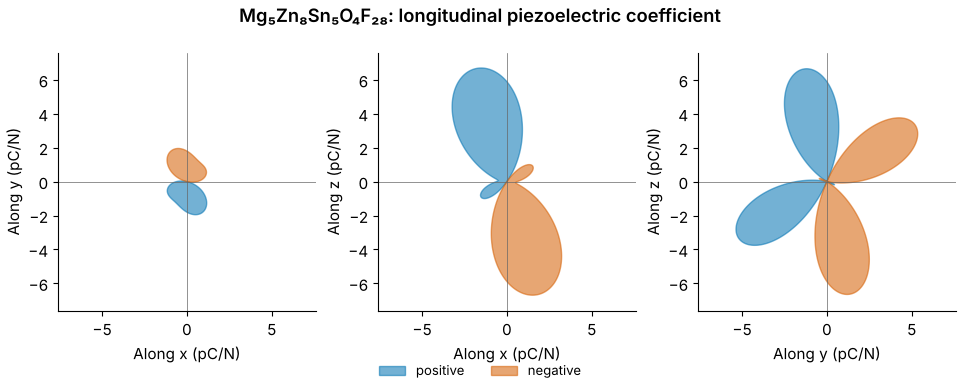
The longitudinal piezoelectric coefficient of polymorph F1 of Mg5Zn8Sn5O4F28 in the three Cartesian planes. The distance from the centre is its size along that direction, and the colour its sign. A plane that looks empty has almost none.

## Polarisation

The point group 1 is polar. A polarisation has a meaning only against a non-polar reference, and the nearest centrosymmetric arrangement that was found in this cell needs an atom to move by 3.13 Å, so none is given.

## Second harmonics

Third-order perturbation theory in r²SCAN gives the electrons' static second-order susceptibility, half of which is the second-harmonic tensor. In pm/V, with the harmonic's polarisation as rows and the pump's pairs xx, yy, zz, yz, xz and xy as columns, it returned the susceptibility:

```
-1.8655  -0.4711   0.5429  -0.0896   0.5414   0.7309
 0.7309   1.2182  -1.3544  -0.4262  -0.0896  -0.4711
 0.5414  -0.4262   0.0876  -1.3544   0.5429  -0.0896
```

Halved and averaged over the symmetry, that is:

```
-0.933  -0.236   0.271  -0.045   0.271   0.365
 0.365   0.609  -0.677  -0.213  -0.045  -0.236
 0.271  -0.213   0.044  -0.677   0.271  -0.045
```

The largest static second-harmonic coefficient is d₁₁ = -0.93 ± 0.03 pm/V, and the root mean square for a powder is 0.711. That error bar is the program's own bound. These are the limits at long wavelength. The indices' dispersion, which decides whether the phases can be matched, isn't included.

The error bars are numerical, and rounded up. They leave out the functional's own error, which is usually the larger, and all effects of temperature.

```
Our DFT code, r²SCAN+rVV10, the stress and forces of a strained cell: 50 atoms (P1 at rest), 4×3×3 k-points, 500 eV, 17 s (median of 12 runs) on one NVIDIA GB200 GPU
```

## Limits

All values are at 0 K, for a single domain.
